# Thermoelectric transport: Cs8Na8LiGaCuAgCl20, polymorph F2

The bands are VASP's, in r²SCAN, with a Hubbard U where the polymorph has one.

The nominal charges in Cs8Na8LiGaCuAgCl20 are Cs +1, Na +1, Li +1, Ga +1, Cu +1, Ag +1 and Cl -1.

## Thermoelectric transport in Cs8Na8LiGaCuAgCl20 (F2)

The values are those of one ordering, F1-1, which stands for 95% of the polymorph at 300 K. The other orderings are left out, and so is the scattering by disorder. The bands, and any rates of scattering, are those of the calculation of the carriers.

### From the bands alone

The Seebeck coefficient S is the mean entropy that a carrier takes with it, over its charge. It depends on how the time between collisions changes with energy, and not on its size, so with few carriers, all of one kind, the bands nearly settle it. Rigid bands are filled to each doping. Two simple models show how much it hangs on the scattering: one time for all carriers, and a rate in proportion to the density of states, as sound waves give. σ/τ is the conductivity for each second of that one time. A mean S is tr(σS)/tr σ, in which each direction counts by its conductivity, so off-diagonal terms can put it outside the three entries shown. The second model's rate can turn the sign of S, which is that model's doing and no prediction. Where heat excites about as many carriers as the doping gives, electrons and holes cancel in S, which then hangs on the gap and on the ratio of their times.

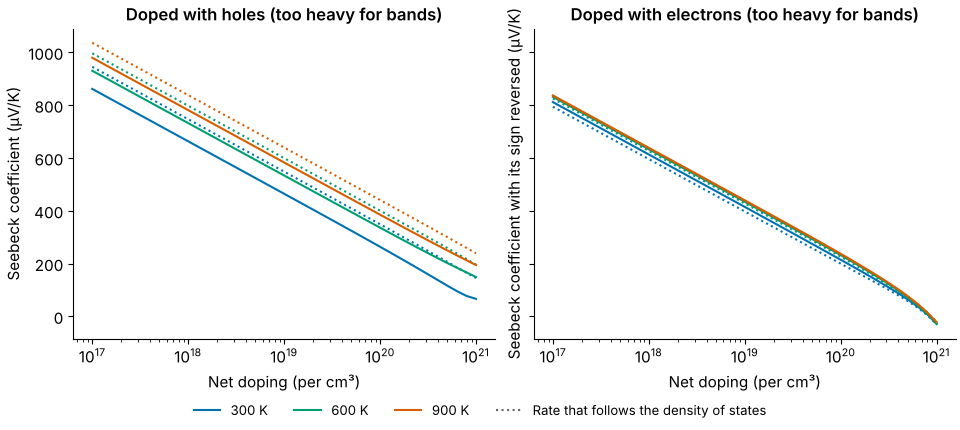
The Seebeck coefficient of Cs8Na8LiGaCuAgCl20 (F2) from its bands alone, for grains side by side. Solid lines give every carrier the same time between collisions, and dotted ones a rate of scattering in proportion to the density of states. Where the carriers are too heavy for bands, the values are only formal.

With holes, which are too heavy for band transport, so that these are formal values, BoltzTraP2's sums give the following, with S in μV/K:

| T (K) | Net doping per cm³ | Fermi level into the band (eV) | S xx | S yy | S zz | Mean S | Mean S in the second model | σ/τ (S/(m s)) |
| --- | --- | --- | --- | --- | --- | --- | --- | --- |
| 300 | 10¹⁷ | −0.251 | +891 | +841 | +849 | +862 | +945 | 2.82×10¹¹ |
| 300 | 3×10¹⁷ | −0.222 | +796 | +747 | +754 | +767 | +851 | 8.46×10¹¹ |
| 300 | 10¹⁸ | −0.191 | +692 | +643 | +651 | +663 | +747 | 2.82×10¹² |
| 300 | 3×10¹⁸ | −0.163 | +598 | +548 | +556 | +568 | +652 | 8.44×10¹² |
| 300 | 10¹⁹ | −0.132 | +494 | +444 | +452 | +464 | +548 | 2.80×10¹³ |
| 300 | 3×10¹⁹ | −0.103 | +399 | +348 | +356 | +369 | +453 | 8.32×10¹³ |
| 300 | 10²⁰ | −0.071 | +296 | +241 | +250 | +264 | +349 | 2.67×10¹⁴ |
| 300 | 3×10²⁰ | −0.039 | +204 | +135 | +146 | +164 | +252 | 7.13×10¹⁴ |
| 300 | 10²¹ | +0.009 | +153 | −21 | +11 | +66 | +145 | 1.45×10¹⁵ |
| 600 | 10¹⁷ | −0.507 | +978 | +865 | +884 | +930 | +996 | 1.99×10¹¹ |
| 600 | 3×10¹⁷ | −0.450 | +883 | +771 | +790 | +836 | +902 | 5.96×10¹¹ |
| 600 | 10¹⁸ | −0.388 | +780 | +667 | +686 | +732 | +798 | 1.99×10¹² |
| 600 | 3×10¹⁸ | −0.331 | +685 | +572 | +591 | +637 | +703 | 5.95×10¹² |
| 600 | 10¹⁹ | −0.269 | +581 | +468 | +487 | +534 | +599 | 1.98×10¹³ |
| 600 | 3×10¹⁹ | −0.211 | +487 | +373 | +392 | +439 | +505 | 5.92×10¹³ |
| 600 | 10²⁰ | −0.147 | +383 | +268 | +288 | +336 | +401 | 1.95×10¹⁴ |
| 600 | 3×10²⁰ | −0.085 | +290 | +168 | +191 | +244 | +305 | 5.63×10¹⁴ |
| 600 | 10²¹ | +0.002 | +180 | +60 | +87 | +149 | +196 | 1.77×10¹⁵ |
| 900 | 10¹⁷ | −0.769 | +981 | +1025 | +919 | +980 | +1037 | 1.92×10¹¹ |
| 900 | 3×10¹⁷ | −0.684 | +887 | +931 | +825 | +885 | +942 | 5.77×10¹¹ |
| 900 | 10¹⁸ | −0.591 | +783 | +827 | +721 | +781 | +838 | 1.92×10¹² |
| 900 | 3×10¹⁸ | −0.505 | +688 | +733 | +626 | +687 | +743 | 5.77×10¹² |
| 900 | 10¹⁹ | −0.412 | +584 | +629 | +522 | +583 | +640 | 1.92×10¹³ |
| 900 | 3×10¹⁹ | −0.326 | +489 | +536 | +428 | +488 | +545 | 5.76×10¹³ |
| 900 | 10²⁰ | −0.230 | +385 | +438 | +324 | +385 | +441 | 1.91×10¹⁴ |
| 900 | 3×10²⁰ | −0.138 | +287 | +360 | +230 | +292 | +345 | 5.70×10¹⁴ |
| 900 | 10²¹ | −0.016 | +168 | +338 | +131 | +194 | +239 | 1.90×10¹⁵ |

With four different tenths of the k-points left out of the fit, the mean S at 300 K and 10¹⁹ holes per cm³ is +464.6, +464.3, +464.8 and +464.2.

With electrons, which are too heavy for band transport, so that these are formal values, BoltzTraP2's sums give the following, with S in μV/K:

| T (K) | Net doping per cm³ | Fermi level into the band (eV) | S xx | S yy | S zz | Mean S | Mean S in the second model | σ/τ (S/(m s)) |
| --- | --- | --- | --- | --- | --- | --- | --- | --- |
| 300 | 10¹⁷ | −0.201 | −821 | −780 | −853 | −812 | −794 | 5.11×10¹⁴ |
| 300 | 3×10¹⁷ | −0.173 | −727 | −685 | −758 | −717 | −699 | 1.53×10¹⁵ |
| 300 | 10¹⁸ | −0.142 | −623 | −581 | −655 | −613 | −596 | 5.11×10¹⁵ |
| 300 | 3×10¹⁸ | −0.113 | −528 | −486 | −560 | −518 | −501 | 1.53×10¹⁶ |
| 300 | 10¹⁹ | −0.082 | −424 | −382 | −456 | −415 | −397 | 5.08×10¹⁶ |
| 300 | 3×10¹⁹ | −0.052 | −329 | −287 | −361 | −320 | −303 | 1.51×10¹⁷ |
| 300 | 10²⁰ | −0.018 | −224 | −181 | −257 | −214 | −200 | 4.79×10¹⁷ |
| 300 | 3×10²⁰ | +0.020 | −123 | −80 | −160 | −115 | −105 | 1.25×10¹⁸ |
| 300 | 10²¹ | +0.089 | +28 | +41 | −22 | +28 | +31 | 2.07×10¹⁸ |
| 600 | 10¹⁷ | −0.442 | −835 | −812 | −863 | −831 | −825 | 3.06×10¹⁴ |
| 600 | 3×10¹⁷ | −0.385 | −741 | −717 | −768 | −737 | −730 | 9.19×10¹⁴ |
| 600 | 10¹⁸ | −0.323 | −637 | −614 | −665 | −633 | −626 | 3.06×10¹⁵ |
| 600 | 3×10¹⁸ | −0.266 | −542 | −519 | −570 | −538 | −532 | 9.17×10¹⁵ |
| 600 | 10¹⁹ | −0.204 | −438 | −415 | −466 | −434 | −428 | 3.04×10¹⁶ |
| 600 | 3×10¹⁹ | −0.146 | −343 | −319 | −370 | −339 | −332 | 9.02×10¹⁶ |
| 600 | 10²⁰ | −0.080 | −236 | −213 | −264 | −232 | −226 | 2.88×10¹⁷ |
| 600 | 3×10²⁰ | −0.013 | −130 | −109 | −160 | −128 | −123 | 7.54×10¹⁷ |
| 600 | 10²¹ | +0.095 | +29 | +39 | −6 | +29 | +30 | 1.25×10¹⁸ |
| 900 | 10¹⁷ | −0.690 | −839 | −825 | −869 | −837 | −834 | 2.12×10¹⁴ |
| 900 | 3×10¹⁷ | −0.605 | −744 | −730 | −774 | −742 | −739 | 6.35×10¹⁴ |
| 900 | 10¹⁸ | −0.512 | −640 | −627 | −670 | −639 | −635 | 2.12×10¹⁵ |
| 900 | 3×10¹⁸ | −0.426 | −545 | −532 | −576 | −544 | −541 | 6.34×10¹⁵ |
| 900 | 10¹⁹ | −0.333 | −441 | −428 | −472 | −440 | −437 | 2.10×10¹⁶ |
| 900 | 3×10¹⁹ | −0.246 | −346 | −332 | −376 | −344 | −341 | 6.24×10¹⁶ |
| 900 | 10²⁰ | −0.149 | −238 | −226 | −270 | −237 | −234 | 1.99×10¹⁷ |
| 900 | 3×10²⁰ | −0.051 | −133 | −122 | −168 | −132 | −130 | 5.22×10¹⁷ |
| 900 | 10²¹ | +0.100 | +25 | +25 | −41 | +22 | +21 | 8.86×10¹⁷ |

With four different tenths of the k-points left out of the fit, the mean S at 300 K and 10¹⁹ electrons per cm³ is −414.4, −414.7, −414.5 and −415.1.

### Limits

The error bar on a Seebeck coefficient from the bands alone is its largest change when a tenth of the k-points is left out of the fit. That covers the sampling alone, and not the functional or the model. No power factor is given for holes. The holes' conductivity mass is over 3 electron masses, so they would go only about an atomic spacing between collisions, and band transport doesn't describe them. No power factor is given for electrons. The electrons' conductivity mass is over 3 electron masses, so they would go only about an atomic spacing between collisions, and band transport doesn't describe them. The holes are so heavy that they may hop, and the Seebeck coefficient of a band then doesn't apply. The electrons are so heavy that they may hop, and the Seebeck coefficient of a band then doesn't apply. The bands are taken as rigid, and as they are at 0 K. Whether the crystal can be doped so far, or survives these temperatures, isn't decided here.
